# The electronic properties of each polymorph of Rb3Er2Cl3O12

The nominal charges in Rb3Er2Cl3O12 are Rb +1, Er +3, Cl +5 and O -2. A search with a learned interatomic potential found its low states, of which a few were chosen to stand for the rest. The states were relaxed in DFT (VASP 6.6.1, r²SCAN+rVV10, PAW, a cutoff of 600 eV, no spin-orbit coupling and no U), keeping their symmetry. They were picked by the potential's energies, as the lowest states of the close polymorphs and of some unlike ones, so some low states are left out. The relaxations used a coarser k-mesh than the final energies and bands. Spins started parallel, so other magnetic orders weren't tried here. The 4f electrons of Er were held in the core. A structure is given by its space group, its conventional cell in Å and degrees, and one atom of each site, with its Wyckoff position and fractional coordinates. Wave vectors and meshes refer to the primitive cell that was calculated, which isn't always the one printed. An atom's neighbours are those within 1.2 times the distance of its nearest, with each distance scaled by the two atoms' covalent radii, and any within the sum of those radii.

The states, with their space group (at a looser tolerance than in the listed structures), their energy in meV per atom above the lowest in DFT and in the learned potential, their volume in Å³/atom, and their r²SCAN+rVV10 gap in eV:
S3 (an ordered state), P1: 0.0, +0.3, 20.06, 0.11, spin-polarised
S9 (an ordered state), P1: +0.2, +0.8, 20.15, 0.25, spin-polarised
S25 (an ordered state), P1: +4.5, +2.9, 20.82, 0.29, spin-polarised
S2 (an ordered state), P1: +4.9, +0.1, 19.96, 0.13, spin-polarised
S7 (an ordered state), P1: +4.9, +0.6, 19.54, 0.21, not fully relaxed, spin-polarised
S1 (an ordered state), P1: +5.9, 0.0, 19.97, 0.04, spin-polarised
S4 (an ordered state), P1: +6.1, +0.3, 19.62, 0.14, spin-polarised
S8 (an ordered state), P1: +6.1, +0.6, 19.73, 0.05, spin-polarised
S5 (an ordered state), P1: +6.8, +0.3, 19.78, metal, spin-polarised
S6 (an ordered state), P1: +7.0, +0.4, 19.79, metal, spin-polarised
S17 (an ordered state), P1: +8.7, +1.6, 20.58, 0.09, spin-polarised
S18 (an ordered state), P1: +9.2, +1.9, 20.44, 0.12, spin-polarised
S138 (an ordered state), P1: +14.8, +17.6, 19.89, 0.03, spin-polarised
S242 (an ordered state), P1: +19.9, +18.5, 20.40, 0.54, spin-polarised
DFT failed for 1 more state: 1 didn't converge.

The polymorphs in DFT, with the static energy of the lowest state calculated for each, in meV per atom above the lowest of all and then against the competing mixture:
S3: 0.0, +101.3
S9: +0.2, +101.5
S25: +4.5, +105.8
S2: +4.9, +106.2
S7: +4.9, +106.3
S1: +5.9, +107.2
S4: +6.1, +107.4
S8: +6.1, +107.4
S5: +6.8, +108.2
S6: +7.0, +108.3
S17: +8.7, +110.0
S18: +9.2, +110.5
S138: +14.8, +116.2
S242: +19.9, +121.2
Of the potential's leading polymorphs, S13 and S23 have no DFT result.
With the potential's free energies shifted by DFT, the lowest polymorph with DFT and its free energy above the products in meV per atom are S9 at +104.5 at 100 K, S9 at +157.3 at 300 K, S9 at +194.8 at 450 K, S9 at +230.9 at 600 K and S9 at +300.0 at 900 K.

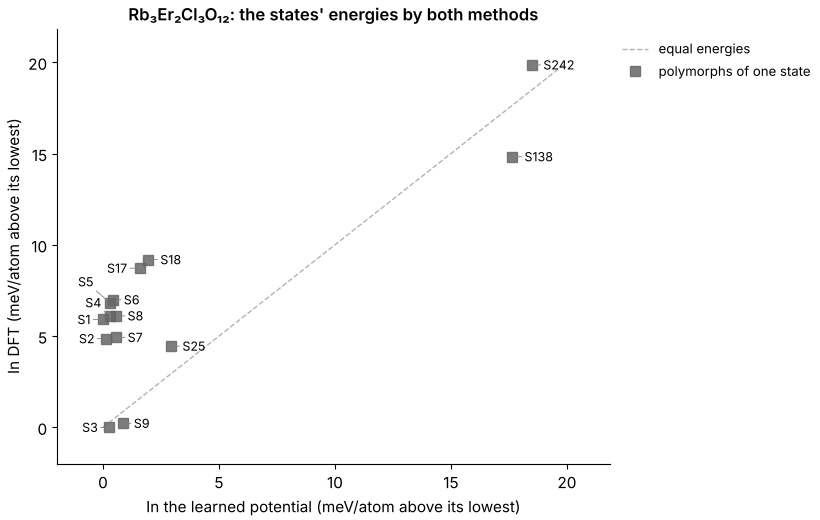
The static energies of the 14 states calculated in r²SCAN+rVV10 against the learned potential's, by polymorph. DFT puts S3 lowest, and the potential's lowest of these, S1, 5.9 meV/atom above it. After a common shift the two differ by 3.2 meV/atom, as a root mean square.

## Each polymorph's properties

The polymorphs' properties are for static structures, with no thermal expansion and no shift of the gap by vibrations.

Polymorph S3, which is taken as one ordered structure:
volume: 20.06 Å³/atom
r²SCAN+rVV10 gap: 0.107 eV
r²SCAN+rVV10 direct gap: 0.120 eV
net moment: 0.400 μB/atom
mean inverse hole mass: 0.23 per electron mass
mean inverse electron mass: 0.16 per electron mass

Polymorph S9, which is taken as one ordered structure:
volume: 20.15 Å³/atom
r²SCAN+rVV10 gap: 0.248 eV
r²SCAN+rVV10 direct gap: 0.251 eV
net moment: 0.400 μB/atom
mean inverse hole mass: 0.23 per electron mass
mean inverse electron mass: 0.08 per electron mass

Polymorph S25, which is taken as one ordered structure:
volume: 20.82 Å³/atom
r²SCAN+rVV10 gap: 0.290 eV
r²SCAN+rVV10 direct gap: 0.296 eV
net moment: 0.400 μB/atom
mean inverse hole mass: 0.21 per electron mass
mean inverse electron mass: 0.05 per electron mass

Polymorph S2, which is taken as one ordered structure:
volume: 19.96 Å³/atom
r²SCAN+rVV10 gap: 0.133 eV
r²SCAN+rVV10 direct gap: 0.205 eV
net moment: 0.400 μB/atom
mean inverse hole mass: 0.34 per electron mass
mean inverse electron mass: 0.14 per electron mass

Polymorph S7, which is taken as one ordered structure:
volume: 19.54 Å³/atom
r²SCAN+rVV10 gap: 0.210 eV
r²SCAN+rVV10 direct gap: 0.212 eV
net moment: 0.399 μB/atom
mean inverse hole mass: 0.03 per electron mass
mean inverse electron mass: 0.14 per electron mass

Polymorph S1, which is taken as one ordered structure:
volume: 19.97 Å³/atom
r²SCAN+rVV10 gap: 0.037 eV
r²SCAN+rVV10 direct gap: 0.037 eV
net moment: 0.400 μB/atom
mean inverse hole mass: 0.36 per electron mass
mean inverse electron mass: 0.17 per electron mass

Polymorph S4, which is taken as one ordered structure:
volume: 19.62 Å³/atom
r²SCAN+rVV10 gap: 0.138 eV
r²SCAN+rVV10 direct gap: 0.162 eV
net moment: 0.397 μB/atom
mean inverse hole mass: 0.05 per electron mass
mean inverse electron mass: 0.18 per electron mass

Polymorph S8, which is taken as one ordered structure:
volume: 19.73 Å³/atom
r²SCAN+rVV10 gap: 0.046 eV
r²SCAN+rVV10 direct gap: 0.052 eV
net moment: 0.400 μB/atom
mean inverse hole mass: 0.07 per electron mass
mean inverse electron mass: 0.18 per electron mass

Polymorph S5, which is taken as one ordered structure:
volume: 19.78 Å³/atom
share that is metallic: 1.00
r²SCAN+rVV10 gap: 0.000 eV
net moment: 0.400 μB/atom
density of states at the Fermi level: 0.183 per eV and atom

Polymorph S6, which is taken as one ordered structure:
volume: 19.79 Å³/atom
share that is metallic: 1.00
r²SCAN+rVV10 gap: 0.000 eV
net moment: 0.398 μB/atom
density of states at the Fermi level: 0.299 per eV and atom

Polymorph S17, which is taken as one ordered structure:
volume: 20.58 Å³/atom
r²SCAN+rVV10 gap: 0.095 eV
r²SCAN+rVV10 direct gap: 0.254 eV
net moment: 0.400 μB/atom
mean inverse hole mass: 0.35 per electron mass
mean inverse electron mass: 0.20 per electron mass

Polymorph S18, which is taken as one ordered structure:
volume: 20.44 Å³/atom
r²SCAN+rVV10 gap: 0.121 eV
r²SCAN+rVV10 direct gap: 0.121 eV
net moment: 0.400 μB/atom
mean inverse hole mass: 0.07 per electron mass
mean inverse electron mass: 0.21 per electron mass

Polymorph S138, which is taken as one ordered structure:
volume: 19.89 Å³/atom
r²SCAN+rVV10 gap: 0.033 eV
r²SCAN+rVV10 direct gap: 0.126 eV
net moment: 0.400 μB/atom
mean inverse hole mass: 0.20 per electron mass
mean inverse electron mass: 0.22 per electron mass

Polymorph S242, which is taken as one ordered structure:
volume: 20.40 Å³/atom
r²SCAN+rVV10 gap: 0.542 eV
r²SCAN+rVV10 direct gap: 0.609 eV
net moment: 0.400 μB/atom
mean inverse hole mass: 0.08 per electron mass
mean inverse electron mass: 0.17 per electron mass

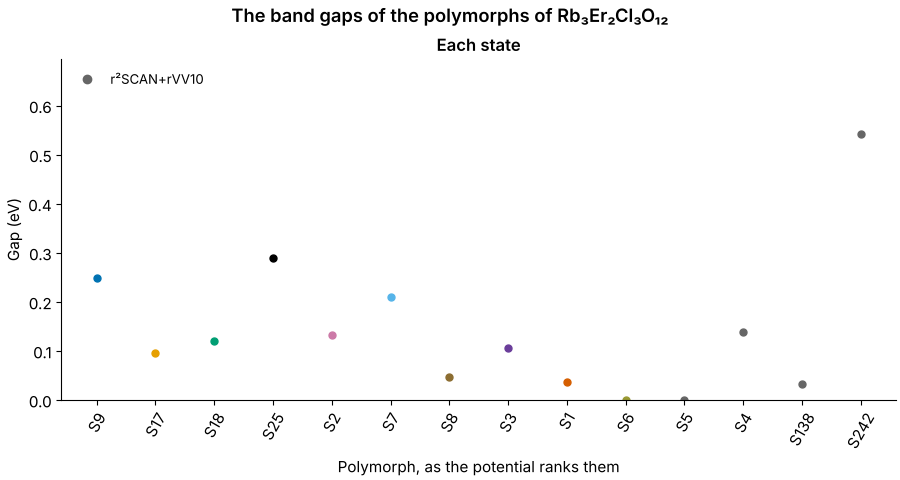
The gaps of each polymorph's states that have DFT (a metal counts as 0); in r²SCAN+rVV10 S9 has 0.25 eV.

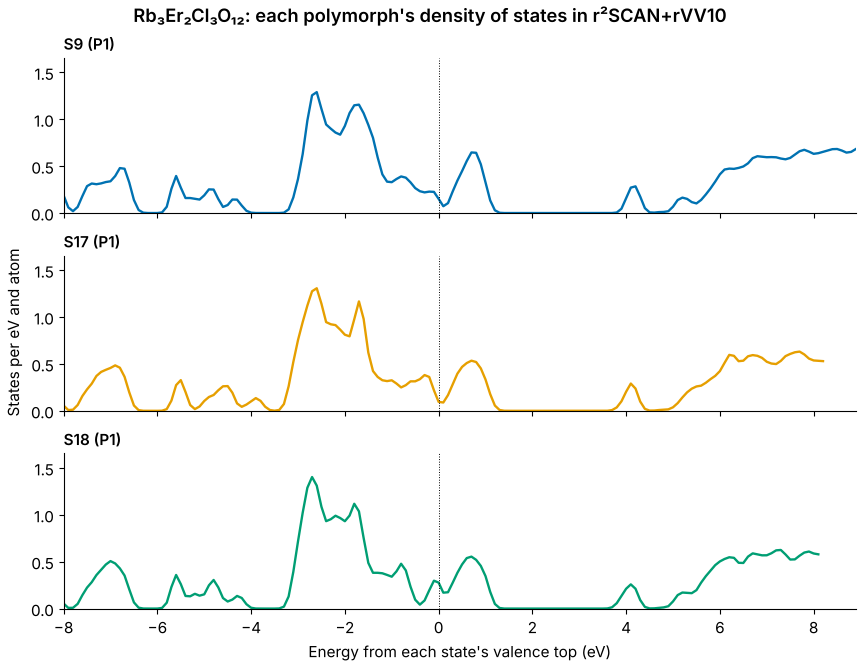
The density of states of S9, S17 and S18, the lowest 3 polymorphs in the potential at 300 K that have DFT. Each state's valence top is put at 0, and each is smeared by 0.1 eV.

A check of the free energies shifted by VASP (r2SCAN+rVV10), at 300 K, printed by the script:
 polymorph     used  corrected (meV/atom above the products)
        S9   +157.3     +157.3
       S25   +161.2     +161.2
        S3   +162.4     +162.4
      S242   +181.5     +179.9
Some states were relaxed again in the potential before DFT. The other outputs measure DFT's shift from that energy but add it to the search's. The corrected column takes the search's energy for both. The verdict on splitting is the same.
Where the potential's energy fell in that second relaxation, an atom had moved by 0.5 Å or more, into another structure. The corrected values then pair that structure's energy in DFT with the earlier one's vibrations, so neither column is clearly the better, and their difference is best read as an error bar.
